# The orderings of K7Na7Tl7Ag7Hg8O18 on framework F1

The nominal charges in K7Na7Tl7Ag7Hg8O18 are K +1, Na +1, Tl +1, Ag +1, Hg +1 and O -2. This lists ways in which its elements can be arranged on one framework, each relaxed, atoms and cell together. These energies come from a learned interatomic potential, not from DFT, and are for static structures at zero pressure.

Framework F1 was taken from state S4. In its cell of 54 atoms, Na, K, Ag, Hg and Tl share sites, which gives 14298565853355353856000 arrangements. With the shared sites taken as alike it has space group P1, and 1 symmetry operations map the cell on itself. 4248 distinct ones were relaxed. A lattice cluster expansion proposed most of them, by importance sampling, but every energy is the potential's own. In 3578 the atoms left the framework as they relaxed. Most random orderings don't keep this framework.

The mean cell, in Å and degrees: a 8.820, b 10.965, c 11.449, α 71.1, β 81.3, γ 81.2
Its other atoms, in fractional coordinates:
O 0.255 0.869 0.175
O 0.118 0.275 0.758
O 0.602 0.721 0.997
O 0.509 0.319 0.597
O 0.903 0.253 0.032
O 0.490 0.035 0.863
O 0.067 0.513 0.970
O 0.071 0.146 0.529
O 0.463 0.215 0.379
O 0.936 0.665 0.269
O 0.772 0.983 0.367
O 0.971 0.809 0.773
O 0.195 0.275 0.194
O 0.302 0.624 0.666
O 0.504 0.089 0.180
O 0.256 0.488 0.398
O 0.859 0.948 0.031
O 0.815 0.140 0.729
The shared sites:
1 0.263 0.703 0.353
2 0.060 0.903 0.101
3 0.448 0.295 0.162
4 0.943 0.298 0.615
5 0.503 0.415 0.394
6 0.201 0.561 0.161
7 0.761 0.093 0.149
8 0.338 0.131 0.647
9 0.795 0.493 0.306
10 0.601 0.507 0.127
11 0.292 0.134 0.024
12 0.938 0.139 0.893
13 0.202 0.293 0.385
14 0.955 0.365 0.146
15 0.388 0.854 0.901
16 0.024 0.977 0.654
17 0.731 0.156 0.493
18 0.485 0.010 0.380
19 0.559 0.873 0.134
20 0.492 0.498 0.762
21 0.100 0.047 0.327
22 0.383 0.798 0.549
23 0.745 0.943 0.856
24 0.675 0.626 0.858
25 0.667 0.841 0.628
26 0.846 0.813 0.336
27 0.893 0.704 0.024
28 0.187 0.675 0.832
29 0.028 0.702 0.608
30 0.815 0.515 0.689
31 0.688 0.357 0.944
32 0.274 0.440 0.614
33 0.000 0.538 0.466
34 0.627 0.610 0.491
35 0.079 0.400 0.860
36 0.583 0.234 0.789

Each line gives the elements on the shared sites in that order, the space group before relaxing if it isn't P1, the number of arrangements that symmetry makes the same as this one, the relaxed volume in Å³/atom, and the energy in meV per atom above the lowest state of K7Na7Tl7Ag7Hg8O18 that the search found. These are the 100 lowest of the 4248, in no order.

K Hg Tl Tl Tl K Na K Ag Ag K Na Na Tl Tl Na K Tl K Ag K Ag Na Hg Hg Hg Na Hg Hg Ag Ag Na Ag Hg Hg Tl, ×1, 18.75, +5.1
K Hg Tl Tl Tl K Na K Ag Ag K Na Na Tl Tl Hg K Tl K Ag Na Ag Na Hg Hg Hg K Na Hg Ag Ag Na Ag Hg Hg Tl, ×1, 19.04, +2.5
K Hg Tl Tl Tl K Na K Ag Ag K Na Na Tl Tl Hg K Hg K Ag K Ag Na Hg Hg Hg Na Na Tl Ag Ag Na Ag Hg Hg Tl, ×1, 18.98, +6.2
K Ag Tl Tl Tl K Na K Ag Ag K Na Na Tl Tl Hg K Tl K Hg K Ag Na Hg Hg Hg Na Na Hg Ag Ag Na Ag Hg Hg Tl, ×1, 18.98, +6.9
K Hg Tl Tl Tl K Na K Ag Ag K Na Na Tl Tl Hg K Hg K Ag K Ag Na Hg Hg Hg Na Na Hg Ag Ag Na Ag Tl Hg Tl, ×1, 18.86, +4.1, left the framework
K Hg Tl Tl Tl K Na K Ag Ag K Na Na Tl Tl Hg K Hg Na Ag K Ag Na Hg Hg Hg K Na Hg Ag Ag Na Ag Tl Hg Tl, ×1, 18.98, +6.2, left the framework
K Hg Tl Tl Tl K Na K Ag Ag K Na Na Tl Tl Hg K Tl K Ag K Ag Na Hg Ag Hg Na Na Hg Ag Hg Na Ag Hg Hg Tl, ×1, 19.18, +9.6, left the framework
K Hg Tl Tl Tl K Na K Ag Ag K Na Na Tl Tl Hg K Tl K Ag K Ag Hg Hg Hg Hg Na Na Hg Ag Ag Na Ag Hg Na Tl, ×1, 19.14, +8.3
K Hg Tl Tl Tl K Na K Ag Ag K Na Na Tl Tl Hg K Tl K Hg K Ag Na Ag Hg Hg Na Na Hg Ag Ag Na Ag Hg Hg Tl, ×1, 18.99, +2.1
K Hg Tl Tl Tl K Na Na Ag Ag K Na Na Tl Tl Hg K Tl K Ag K Ag Na Hg Hg Hg Na Na Hg Ag Ag K Ag Hg Hg Tl, ×1, 19.14, +7.9
K Hg Tl Tl Tl K Na K Ag Ag K Na Na Tl Tl Hg K Tl K Ag K Ag Na Hg Hg Ag Na Na Hg Hg Ag Na Ag Hg Hg Tl, ×1, 19.11, +6.2, left the framework
Hg Hg Tl Tl Tl K Na K Ag Ag K Na Na Tl Tl Hg K Tl K Ag K Ag Na Hg Na Hg K Na Hg Ag Ag Na Ag Hg Hg Tl, ×1, 19.14, +7.4
K Hg Tl Hg Tl K Na K Ag Ag K Na Na Tl Tl Hg K Tl K Ag K Hg Na Hg Hg Hg Na Na Hg Ag Ag Na Ag Ag Tl Tl, ×1, 19.19, +8.3, left the framework
K Hg Tl Tl Tl K Na K Hg Ag K Na Na Tl Tl Hg K Tl K Ag K Hg Na Hg Hg Hg Na Na Ag Ag Ag Na Ag Ag Hg Tl, ×1, 19.00, +6.8, left the framework
K Hg Tl Tl Tl K Na K Ag Ag K Na Na Tl Tl Hg K Tl K Ag K Ag Na Hg Hg Hg Na Na Ag Ag Ag Na Hg Hg Hg Tl, ×1, 19.02, +8.0
K Hg Tl Tl Tl K Na K Ag Ag K Na Na Tl Tl Hg K Tl K Ag K Ag Na Ag Hg Hg Na Na Hg Hg Ag Na Ag Hg Hg Tl, ×1, 19.05, +5.6
Na Hg Tl Tl Tl K Na K Ag Ag K Na Na Tl Na Hg K Tl K Ag K Ag Na Hg Hg Hg K Tl Hg Ag Ag Na Ag Hg Hg Tl, ×1, 19.08, +2.8
K Hg Tl Tl Tl K Na K Hg Ag K Na Na Tl Tl Hg K Tl K Ag K Ag Na Ag Hg Hg Na Na Hg Hg Ag Na Ag Ag Hg Tl, ×1, 19.00, +8.0, left the framework
K Hg Tl Tl Tl K Na K Ag Ag K Na Na Tl Na Hg K Tl K Ag K Ag Na Ag Hg Hg Na Tl Hg Hg Ag Na Ag Hg Hg Tl, ×1, 19.10, +7.3
Na Hg Tl Tl Tl K Na K Ag Ag K Na Na Tl Tl Hg K Tl K Ag K Ag Na Hg Hg Hg K Na Hg Ag Ag Na Ag Hg Hg Tl, ×1, 19.05, +2.1
K Hg Tl Tl Tl K Na K Ag Ag K Na Na Tl Tl Hg K Tl K Ag K Hg Na Hg Hg Ag Na Na Hg Ag Ag Na Ag Hg Hg Tl, ×1, 18.94, +2.9
K Hg Tl Tl Tl K Na Tl Ag Ag K Na Na Tl K Hg K Tl K Ag K Ag Na Hg Hg Hg Na Na Hg Ag Ag Na Ag Hg Hg Tl, ×1, 19.17, +4.0
K Hg Tl Tl Tl K Na K Hg Hg K Na Na Tl Tl Hg K Tl K Ag K Ag Na Ag Hg Hg Na Na Ag Ag Ag Na Ag Hg Hg Tl, ×1, 19.05, +7.6, left the framework
K Hg Tl Tl Tl Tl Na K Ag Ag K Na Na Tl K Hg K Tl K Ag K Ag Na Hg Hg Hg Na Na Hg Ag Ag Na Ag Hg Hg Tl, ×1, 19.20, +6.9
K Hg Tl Tl Tl K Na K Ag Ag K Na Na Tl Na Hg K Tl K Ag K Ag Na Hg Hg Hg Na Tl Hg Ag Ag Na Ag Hg Hg Tl, ×1, 19.03, +0.6
K Hg Tl Tl Tl K Na K Hg Ag K Na Na Tl Tl Hg K Tl K Ag K Ag Na Hg Hg Hg Na Na Hg Ag Ag Na Ag Ag Hg Tl, ×1, 19.00, +3.2, left the framework
K Hg Tl Tl Tl K Na K Ag Ag K Na Na Tl Tl Hg K Tl K Ag K Ag Na Hg Hg Hg Na Na Hg Ag Ag Na Ag Hg Hg Tl, ×1, 18.97, +0.1
Na Hg Tl Tl Tl K Na K Ag Ag Na Na Na Tl Tl Hg K Tl K Ag K Ag K Hg Hg Hg K Na Hg Ag Ag Na Ag Hg Hg Tl, ×1, 19.13, +8.3
K Hg Tl Tl Tl K Na K Ag Ag K Na Na Tl Tl Hg K Tl Na Ag K Ag Na Hg Hg Hg K Na Hg Ag Ag Na Ag Hg Hg Tl, ×1, 19.03, +0.2
K Hg Tl Tl Tl K Na K Ag Ag K Na Na Tl Tl Hg K Tl K Ag K Ag Na Hg Hg Hg Na Na Ag Ag Hg Na Ag Hg Hg Tl, ×1, 18.92, +6.8, left the framework
K Hg Tl Tl Tl K Na K Ag Ag K Na Na Tl Tl Hg K Hg K Ag K Ag Na Hg Hg Hg Na Na Hg Ag Ag Na Ag Hg Tl Tl, ×1, 18.98, +9.4
Na Hg Tl Tl Tl K Na Tl Ag Ag K Na Na Tl K Hg K Tl K Ag K Ag Na Hg Hg Hg K Na Hg Ag Ag Na Ag Hg Hg Tl, ×1, 19.32, +8.1
Na Hg Tl Tl Tl Tl Na K Ag Ag K Na Na Tl K Hg K Tl K Ag K Ag Na Hg Hg Hg K Na Hg Ag Ag Na Ag Hg Hg Tl, ×1, 19.34, +8.2
Na Hg Tl Tl Tl K Na K Ag Ag K Na Na Tl Tl Hg K Tl K Ag K Ag K Hg Hg Hg Na Na Hg Ag Ag Na Ag Hg Hg Tl, ×1, 19.14, +5.9
K Hg Tl Tl Tl K Na K Ag Ag Na Na Na Tl Tl Hg K Tl K Ag K Ag Na Hg Hg Hg K Na Hg Ag Ag Na Ag Hg Hg Tl, ×1, 19.08, +4.2
Na Hg Tl Tl Tl K Na Na Ag Ag K Na Na Tl Tl Hg K Tl K Ag K Ag Na Hg Hg Hg K K Hg Ag Ag Na Ag Hg Hg Tl, ×1, 19.19, +8.9
K Hg Tl Tl Tl K Na K Ag Ag K Na Na Tl Tl Hg K Tl K Ag K Ag Na Ag Hg Hg Na Na Hg Ag Hg Na Ag Hg Hg Tl, ×1, 19.01, +3.0
K Hg Tl Tl Tl Na Na K Ag Ag K Na Na Tl Tl Hg K Tl K Ag K Ag Na Hg Hg Hg Na K Hg Ag Ag Na Ag Hg Hg Tl, ×1, 19.16, +7.0
K Hg Tl Tl Tl K Na K Hg Ag K Na Na Tl Tl Hg K Tl K Ag K Ag Na Hg Hg Hg Na Na Hg Ag Ag Na Ag Hg Ag Tl, ×1, 19.08, +7.0
K Hg Tl Tl Tl K Na K Ag Ag K Na Na Tl Hg Hg K Tl K Ag K Ag Na Tl Hg Hg Na Na Hg Ag Ag Na Ag Hg Hg Tl, ×1, 19.18, +9.6
K Hg Tl Tl Tl Na Na K Ag Ag K Na Na Tl K Hg K Tl K Ag K Ag Na Hg Hg Hg Na Tl Hg Ag Ag Na Ag Hg Hg Tl, ×1, 19.16, +5.4
Hg Hg Tl Tl Tl K Na K Ag Ag K Na Na Tl Tl Hg K Tl K Ag K Ag Na Hg K Hg Na Na Hg Ag Ag Na Ag Hg Hg Tl, ×1, 18.90, +1.4
K Hg Tl Tl Tl K Na K Ag Ag K Na Na Tl Tl Hg K Tl K Ag K Hg Na Hg Ag Hg Na Na Hg Ag Ag Na Ag Hg Hg Tl, ×1, 19.05, +7.2, left the framework
Na Hg Tl Tl Tl K Na K Ag Ag K Na Na Tl Tl Hg K Tl K Hg K Ag Na Ag Hg Hg K Na Hg Ag Ag Na Ag Hg Hg Tl, ×1, 19.15, +5.2
K Hg Tl Tl Tl K Na K Ag Ag K Na Na Tl Tl Ag K Tl K Ag K Ag Na Hg Hg Hg Na Na Hg Ag Ag Na Hg Hg Hg Tl, ×1, 19.05, +8.3
K Hg Tl Tl Tl K Na K Ag Ag K Na Na Tl Tl Ag K Tl K Ag K Hg Na Hg Hg Hg Na Na Hg Ag Ag Na Ag Hg Hg Tl, ×1, 18.98, +7.7
K Hg Tl Tl Tl Hg Na K Ag Ag K Na Na Tl Tl Hg K Tl K Ag K Ag Na Hg Hg Hg Na Na Hg Ag Ag Na Ag Hg K Tl, ×1, 19.01, +6.4
Ag Hg Tl Tl Tl K Na K Hg Ag K Na Na Tl Tl Hg K Tl K Hg K Ag Na Tl Hg Ag Na Na Hg Ag Ag Na Ag Hg Hg K, ×1, 19.48, +8.7, left the framework
K Hg Tl Tl Tl K Na K Ag Ag K Na Na Tl Tl Hg K Tl K Hg K Ag Na Ag Hg Hg Na Na Ag Ag Ag Na Hg Hg Hg Tl, ×1, 19.11, +8.7
Na Hg Tl Tl Tl K Na K Ag Ag K K Na Tl Tl Hg K Tl K Ag K Ag Na Hg Hg Hg Na Na Hg Ag Ag Na Ag Hg Hg Tl, ×1, 19.05, +7.9
K Hg Tl Tl Tl K Na K Ag Ag K Na Na Tl Tl Hg K Hg K Tl K Ag Na Ag Hg Hg Na Na Hg Ag Ag Na Ag Hg Hg Tl, ×1, 19.02, +8.7
K Hg Tl Tl Tl K Na K Ag Ag K Na Na Tl Tl Hg K Hg K Ag K Ag Na Tl Hg Hg Na Na Hg Ag Ag Na Ag Hg Hg Tl, ×1, 18.97, +6.7
Na Hg Tl Tl Tl K Na K Ag Ag K Na Na Tl Tl Hg K Hg K Ag K Ag Na Hg Hg Hg K Na Hg Ag Ag Na Ag Tl Hg Tl, ×1, 19.02, +7.1
Na Hg Tl Tl Tl K Na K Ag Ag K Na Na Tl Tl Hg K Hg K Ag K Ag Na Hg Hg Hg K Na Tl Ag Ag Na Ag Hg Hg Tl, ×1, 19.08, +8.9
Na Hg Tl Tl Tl K Na K Ag Ag K Na Na Tl Tl Na K Tl K Ag K Ag Na Hg Hg Hg K Hg Hg Ag Ag Na Ag Hg Hg Tl, ×1, 18.82, +8.6
K Hg Tl Tl Tl K Na K Ag Ag K Na Na Tl Tl Hg K Tl K Ag K Ag Na Hg Ag Hg Na Na Hg Hg Ag Na Ag Hg Hg Tl, ×1, 19.16, +7.3, left the framework
Na Hg Tl Tl Tl K Na K Ag Ag K Na Na Tl Tl Hg K Tl K Ag K Ag Na Hg Hg Hg K Na Hg Ag Ag Na Hg Ag Hg Tl, ×1, 19.13, +9.2, left the framework
Na Tl Tl Tl Hg K Na K Ag Ag K Na Na Tl Tl Hg K Tl K Ag K Ag Na Hg Hg Hg K Na Hg Ag Ag Na Ag Hg Hg Tl, ×1, 19.21, +9.4, left the framework
Na Hg Tl Tl Hg K Na K Ag Ag K Na Na Tl Tl Hg K Tl K Ag K Ag Na Hg Hg Hg K Na Hg Ag Ag Na Ag Tl Hg Tl, ×1, 19.21, +9.2
K Hg Tl Hg Tl K Na K Ag Ag K Na Na Tl Tl Hg K Tl K Ag K Ag Na Hg Hg Hg Na Na Hg Ag Ag Na Ag Hg Tl Tl, ×1, 18.93, +7.3
K Ag Tl Tl Tl K Na K Hg Ag K Na Na Tl Tl Hg K Tl K Ag K Ag Na Hg Hg Hg Na Na Hg Ag Ag Na Ag Hg Hg Tl, ×1, 19.06, +8.7
K Hg Tl Tl Tl K Na K Hg Ag K Na Na Tl Tl Hg K Tl K Ag K Ag Na Ag Hg Hg Na Na Hg Ag Ag Na Ag Hg Hg Tl, ×1, 19.11, +6.7
K Hg Tl Tl Tl K Na K Hg Ag K Na Na Tl Tl Hg K Tl Na Ag K Ag Na Ag Hg Hg K Na Hg Ag Ag Na Ag Hg Hg Tl, ×1, 19.10, +6.6
K Hg Tl Tl Tl Na Na K Ag Ag K Na Na Tl Tl Hg K Tl K Ag K Ag Na Hg Hg Hg K Na Hg Ag Ag Na Ag Hg Hg Tl, ×1, 19.19, +5.5
Na Hg Tl Tl Tl K Na K Hg Ag K Na Na Tl Tl Ag K Tl K Ag K Ag Na Hg Hg Hg K Na Hg Ag Ag Na Ag Hg Hg Tl, ×1, 19.14, +7.8
K Hg Tl Tl Tl K Na K Ag Hg K Na Na Tl Tl Ag K Tl K Ag K Ag Na Hg Hg Hg Na Na Hg Ag Ag Na Ag Hg Hg Tl, ×1, 19.11, +6.0
Na Hg Tl Tl Tl K Na K Hg Ag K K Na Tl Tl Hg K Tl K Ag K Ag Na Hg Hg Ag Na Na Hg Ag Ag Na Ag Hg Hg Tl, ×1, 19.02, +8.8
Na Hg Tl Hg Tl K Na K Ag Ag K Na Na Tl Tl Hg K Tl K Ag K Ag Na Hg Hg Hg K Na Tl Ag Ag Na Ag Hg Hg Tl, ×1, 19.03, +8.0
K Hg Tl Hg Tl K Na K Ag Ag K Na Na Tl Tl Hg K Tl K Ag K Ag Na Hg Tl Hg Na Na Hg Ag Ag Na Ag Hg Hg Tl, ×1, 18.91, +7.8
K Hg Hg Tl Tl K Na K Ag Ag K Na Na Tl Tl Hg K Tl K Ag K Ag Na Hg Hg Hg Na Na Hg Ag Ag Na Ag Tl Hg Tl, ×1, 18.91, +7.7
K Hg Tl Tl Tl K Na K Ag Hg K Na Na Tl Tl Hg K Tl K Hg K Ag Na Ag Hg Hg Na Na Ag Ag Ag Na Ag Hg Hg Tl, ×1, 18.95, +9.5, left the framework
K Hg Tl Hg Tl K Na K Ag Ag K Na Na Tl Tl Hg K Tl K Ag K Ag Na Ag Hg Hg Na Na Hg Hg Ag Na Ag Tl Hg Tl, ×1, 18.94, +8.6
K Hg Tl Tl Tl K Na Na Ag Ag K Na Na Tl Tl Hg K Tl K Ag K Ag K Hg Hg Hg Na Na Hg Ag Ag Na Ag Hg Hg Tl, ×1, 19.20, +7.0
K Hg Tl Hg Tl K Na K Ag Ag K Na Na Tl Tl Hg K Tl K Ag K Ag Na Tl Hg Hg Na Na Hg Ag Ag Na Ag Hg Hg Tl, ×1, 18.98, +3.9
Na Hg Tl Tl Tl K Na K Ag Ag K Na Na Tl K Hg K Tl K Ag K Ag Na Hg Hg Hg Na Tl Hg Ag Ag Na Ag Hg Hg Tl, ×1, 19.07, +3.7
K Hg Tl Hg Tl K Na Tl Ag Ag K Na Na Tl K Hg K Tl K Ag K Ag Na Tl Hg Hg Na Na Hg Ag Ag Na Ag Hg Hg Tl, ×1, 19.22, +7.1, left the framework
Na Hg Tl Tl Tl K Na K Ag Ag K Na Na Tl Tl Hg K Tl K Ag K Ag Na Hg Hg Hg Na K Hg Ag Ag Na Ag Hg Hg Tl, ×1, 19.12, +5.3
K Hg Tl Hg Tl K Na K Ag Ag K Na Na Tl Tl Hg K Tl K Ag K Ag Na Hg Hg Hg Na Na Hg Ag Ag Na Ag Tl Hg Tl, ×1, 18.96, +5.8
Na Hg Tl Tl Tl K Na K Ag Ag K Na Na Tl K Hg K Tl K Ag K Ag Na Hg Hg Hg Na Tl Ag Ag Hg Na Ag Hg Hg Tl, ×1, 19.10, +5.1, left the framework
K Hg Tl Hg Tl K Na K Ag Ag K Na Na Tl Tl Hg K Tl K Ag K Ag Na Hg Hg Hg Na Na Tl Ag Ag Na Ag Hg Hg Tl, ×1, 18.98, +5.1
K Hg Tl Tl Tl K Na K Ag Ag K Na Na Tl Tl Hg Na Tl K Ag K Ag Na Hg Hg Hg K Na Hg Ag Ag Na Ag Hg Hg Tl, ×1, 19.05, +6.2
K Hg Tl Hg Tl K Na K Ag Ag K Na Na Tl Tl Hg K Tl K Ag K Ag Na Ag Hg Hg Na Na Hg Ag Hg Na Ag Tl Hg Tl, ×1, 19.07, +9.2
K Hg Tl Tl Tl K Na K Ag Ag K Na Na Tl Tl Hg K Tl K Hg K Ag Na Hg Hg Hg Na Na Hg Ag Ag Na Ag Hg Ag Tl, ×1, 19.04, +6.6
K Hg Tl Tl Tl K Na K Ag Hg K Na Na Tl Tl Hg K Tl K Ag K Ag Na Hg Hg Hg Na Na Ag Ag Ag Na Ag Hg Hg Tl, ×1, 19.04, +7.0, left the framework
K Hg Tl Tl Tl K Na K Ag Ag K Na Na Tl Tl Hg K Tl K Ag K Ag Na Hg Hg Na Na Hg Hg Ag Ag Na Ag Hg Hg Tl, ×1, 18.77, +7.5
Na Hg Tl Tl Tl K Na K Hg Ag K Na Na Tl Tl Hg K Tl K Ag K Ag Na Ag Hg Hg K Na Hg Ag Ag Na Ag Hg Hg Tl, ×1, 19.23, +7.5
Na Hg Tl Tl Tl K K K Ag Ag K Na Na Tl Tl Hg K Tl K Ag K Ag Na Hg Hg Hg Na Na Hg Ag Ag Na Ag Hg Hg Tl, ×1, 19.13, +8.0
Na Hg Tl Tl Tl K Na K Ag Ag K Na Na Tl Tl Hg K Tl K Ag K Ag Na Hg Hg Hg Na Na Hg Ag Ag K Ag Hg Hg Tl, ×1, 19.13, +5.8
K Hg Tl Tl Tl K Na K Ag Hg K Na Na Tl Tl Hg K Tl K Ag K Ag Na Hg Hg Ag Na Na Hg Ag Ag Na Ag Hg Hg Tl, ×1, 19.03, +3.1
K Hg Tl Tl Tl K Na K Hg Hg K Na Na Tl Tl Hg K Tl K Ag K Ag Na Ag Hg Hg Na Na Hg Ag Ag Na Ag Ag Hg Tl, ×1, 19.12, +7.3, left the framework
K Hg Tl Tl Tl K Na K Ag Hg K Na Na Tl Tl Hg K Tl K Ag K Ag Na Ag Hg Hg Na Na Hg Ag Ag Na Ag Hg Hg Tl, ×1, 19.12, +4.4
Na Hg Tl Tl Tl K Na K Hg Ag K Na Na Tl Tl Hg K Tl K Ag K Ag Na Hg Hg Hg K Na Ag Ag Ag Na Ag Hg Hg Tl, ×1, 19.07, +7.5, left the framework
K Hg Tl Tl Tl K Na K Hg Ag K Na Na Tl Tl Hg K Tl K Ag K Ag Na Ag Hg Hg Na Na Ag Hg Ag Na Ag Hg Hg Tl, ×1, 18.96, +9.1, left the framework
Ag Hg Tl Tl Tl K Na K Hg Ag Na K Na Tl Tl Hg K Tl K K K Ag Na Hg Hg Ag Na Na Hg Ag Ag Na Ag Hg Hg Tl, ×1, 19.43, +8.8, left the framework
K Hg Tl Tl Tl K Na K Ag Hg K Na Na Tl Tl Hg K Tl K Ag K Ag Na Ag Hg Hg Na Na Ag Ag Hg Na Ag Hg Hg Tl, ×1, 19.07, +8.5, left the framework
K Tl Tl Tl Hg K Na K Ag Ag K Na Na Tl Tl Hg K Tl K Ag K Ag Na Hg Hg Hg Na Na Hg Ag Ag Na Ag Hg Hg Tl, ×1, 19.14, +8.2
K Hg Tl Tl Tl K Na K Ag Ag K Na Na Tl Tl Hg K Tl K Ag Na Ag Na Hg Hg Hg Na K Hg Ag Ag Na Ag Hg Hg Tl, ×1, 18.88, +6.6
K Hg Tl Tl Tl K Na K Ag Hg K Na Na Tl Tl Hg K Tl K Ag K Ag Na Ag Hg Ag Na Na Hg Ag Hg Na Ag Hg Hg Tl, ×1, 19.06, +4.9
K Hg Tl Tl Tl K Na K Ag Ag K Na Na Tl Tl Hg K Tl K Ag K Hg Na Hg Hg Hg Na Na Hg Ag Ag Na Ag Ag Hg Tl, ×1, 19.23, +5.5, left the framework
K Hg Tl Tl Hg K Na K Ag Ag K Na Na Tl Tl Hg K Tl K Ag K Ag Na Hg Hg Hg Na Na Hg Ag Ag Na Ag Tl Hg Tl, ×1, 19.11, +7.5

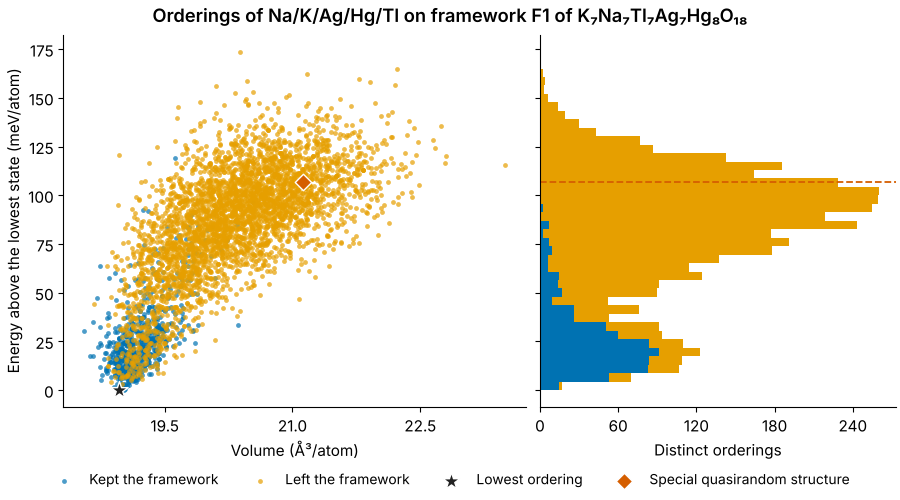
A sample of 4,248 orderings of Na/K/Ag/Hg/Tl in the 54-atom cell of framework F1, weighted towards low energies, lies from +0.1 to +173.7 meV/atom once relaxed. The special quasirandom structure lies at +106.6. In 3,578 the atoms left the framework.
